# Infrared spectrum and reflectivity: Np4P3Cl7, polymorph S3

The nominal charges in Np4P3Cl7 are Np +4, P -3 and Cl -1.

## The lines

A vibration absorbs infrared light if it moves charge. Its dipole p is the sum over the atoms of the Born charge times the mass-weighted eigenvector over the root of the mass. The modes are from r²SCAN+rVV10 with a Hubbard U of 3.03 eV on Np and the Born charges from HSE06, both in our DFT code. A line's strength, averaged over directions, is 974.88 |p|² in km/mol of cells, with p in e/√amu. For the strongest, at 209 cm⁻¹ (A″), that is 974.88 × 0.74509 = 726.4 km/mol, or 363.2 for each of the cell's 2 formula units.

The log of the vibrations tells of the spins and the U.

| cm⁻¹ | µm | Symmetry | Strength (km/mol per formula unit) | Share of all (%) | Share along x, y, z (%) | Kinetic energy and motion |
| --- | --- | --- | --- | --- | --- | --- |
| 19.8 | 504.7 | A″ (∥ b) | 0.0257 | 0.0 | 100 0 0 | Np 79% |
| 23.9 | 417.5 | A′ (⊥ b) | 0.0008 | 0.0 | 0 33 67 | Np 77%, Cl 16% |
| 32.4 | 308.5 | A′ (⊥ b) | 4.77 | 0.1 | 0 6 94 | Np 81%, Cl 16% |
| 35.4 | 282.6 | A″ (∥ b) | 0.0963 | 0.0 | 100 0 0 | Np 77%, Cl 18% |
| 36.4 | 274.4 | A″ (∥ b) | 0.0002 | 0.0 | 100 0 0 | Np 78%, Cl 20% |
| 45.3 | 220.8 | A″ (∥ b) | 0.0165 | 0.0 | 100 0 0 | Np 81% |
| 46.2 | 216.5 | A′ (⊥ b) | 7.23 | 0.2 | 0 93 7 | Np 80%, Cl 15% |
| 50.9 | 196.4 | A″ (∥ b) | 0.0765 | 0.0 | 100 0 0 | Np 85% |
| 51.6 | 193.8 | A′ (⊥ b) | 0.833 | 0.0 | 0 71 29 | Np 84% |
| 55.2 | 181.1 | A′ (⊥ b) | 4.34 | 0.1 | 0 99 1 | Np 86% |
| 56.7 | 176.5 | A″ (∥ b) | 0.0067 | 0.0 | 100 0 0 | Np 86% |
| 58.1 | 172.0 | A′ (⊥ b) | 16.1 | 0.5 | 0 100 0 | Np 84% |
| 61.4 | 162.8 | A″ (∥ b) | 2.20 | 0.1 | 100 0 0 | Np 86% |
| 61.8 | 161.7 | A′ (⊥ b) | 61.6 | 1.9 | 0 99 1 | Np 84% |
| 63.8 | 156.8 | A″ (∥ b) | 1.88 | 0.1 | 100 0 0 | Np 86% |
| 71.7 | 139.5 | A″ (∥ b) | 2.04 | 0.1 | 100 0 0 | Np 51%, Cl 49% |
| 76.6 | 130.6 | A′ (⊥ b) | 2.96 | 0.1 | 0 62 38 | Np 65%, Cl 34% |
| 80.1 | 124.9 | A′ (⊥ b) | 22.5 | 0.7 | 0 56 44 | Cl 65%, Np 34% |
| 80.2 | 124.6 | A″ (∥ b) | 1.18 | 0.0 | 100 0 0 | Np 89% |
| 84.9 | 117.7 | A′ (⊥ b) | 8.19 | 0.3 | 0 15 85 | Np 85% |
| 88.5 | 113.0 | A″ (∥ b) | 3.24 | 0.1 | 100 0 0 | Cl 66%, Np 34% |
| 90.0 | 111.1 | A′ (⊥ b) | 18.0 | 0.6 | 0 98 2 | Cl 69%, Np 29% |
| 90.1 | 111.0 | A″ (∥ b) | 26.7 | 0.8 | 100 0 0 | Cl 85% |
| 91.3 | 109.5 | A′ (⊥ b) | 29.8 | 0.9 | 0 99 1 | Cl 61%, Np 36% |
| 92.7 | 107.9 | A″ (∥ b) | 3.71 | 0.1 | 100 0 0 | Np 69%, Cl 28% |
| 103.4 | 96.7 | A″ (∥ b) | 3.15 | 0.1 | 100 0 0 | Cl 68%, Np 32% |
| 105.9 | 94.4 | A′ (⊥ b) | 160 | 4.9 | 0 91 9 | Cl 60%, Np 39% |
| 117.1 | 85.4 | A′ (⊥ b) | 25.3 | 0.8 | 0 68 32 | Cl 85% |
| 119.3 | 83.8 | A″ (∥ b) | 3.16 | 0.1 | 100 0 0 | Cl 90% |
| 130.7 | 76.5 | A″ (∥ b) | 6.71 | 0.2 | 100 0 0 | Cl 81%; stretches Np–Cl |
| 133.0 | 75.2 | A′ (⊥ b) | 103 | 3.2 | 0 71 29 | Cl 88%; stretches Np–Cl |
| 146.8 | 68.1 | A′ (⊥ b) | 77.1 | 2.4 | 0 95 5 | Cl 54%, P 39% |
| 149.8 | 66.7 | A″ (∥ b) | 0.129 | 0.0 | 100 0 0 | Cl 54%, P 42% |
| 154.6 | 64.7 | A′ (⊥ b) | 0.752 | 0.0 | 0 24 76 | Cl 92%; stretches Np–Cl |
| 154.8 | 64.6 | A″ (∥ b) | 15.7 | 0.5 | 100 0 0 | Cl 83%; stretches Np–Cl |
| 155.2 | 64.5 | A″ (∥ b) | 144 | 4.4 | 100 0 0 | Cl 87%; stretches Np–Cl |
| 159.1 | 62.9 | A′ (⊥ b) | 165 | 5.1 | 0 81 19 | Cl 77%; stretches Np–Cl |
| 163.1 | 61.3 | A″ (∥ b) | 323 | 9.9 | 100 0 0 | Cl 72%, P 16%; stretches Np–Cl |
| 165.0 | 60.6 | A′ (⊥ b) | 108 | 3.3 | 0 17 83 | Cl 45%, P 39%, Np 16%; stretches Np–Cl and Np–P |
| 165.3 | 60.5 | A′ (⊥ b) | 52.1 | 1.6 | 0 73 27 | Cl 64%, P 23%; stretches Np–Cl |
| 168.7 | 59.3 | A″ (∥ b) | 299 | 9.2 | 100 0 0 | Cl 83%; stretches Np–Cl |
| 170.4 | 58.7 | A′ (⊥ b) | 23.8 | 0.7 | 0 9 91 | Cl 82%; stretches Np–Cl |
| 173.9 | 57.5 | A″ (∥ b) | 25.1 | 0.8 | 100 0 0 | Cl 58%, P 32% |
| 175.4 | 57.0 | A″ (∥ b) | 117 | 3.6 | 100 0 0 | Cl 88%; stretches Np–Cl |
| 177.1 | 56.5 | A′ (⊥ b) | 1.17 | 0.0 | 0 1 99 | Cl 93%; stretches Np–Cl |
| 179.1 | 55.8 | A″ (∥ b) | 7.01 | 0.2 | 100 0 0 | Cl 73%, P 20%; stretches Np–Cl |
| 180.6 | 55.4 | A′ (⊥ b) | 60.8 | 1.9 | 0 40 60 | Cl 61%, P 33%; stretches Np–Cl and Np–P |
| 183.4 | 54.5 | A′ (⊥ b) | 71.4 | 2.2 | 0 99 1 | Cl 74%, P 21%; stretches Np–Cl and Np–P |
| 185.6 | 53.9 | A″ (∥ b) | 39.2 | 1.2 | 100 0 0 | Cl 70%, P 24%; stretches Np–Cl and Np–P |
| 191.1 | 52.3 | A′ (⊥ b) | 5.93 | 0.2 | 0 22 78 | Cl 93%; stretches Np–Cl |
| 191.5 | 52.2 | A″ (∥ b) | 1.86 | 0.1 | 100 0 0 | Cl 85%; stretches Np–Cl |
| 197.2 | 50.7 | A′ (⊥ b) | 60.9 | 1.9 | 0 5 95 | Cl 85%; stretches Np–Cl |
| 198.6 | 50.4 | A′ (⊥ b) | 16.1 | 0.5 | 0 3 97 | Cl 87%; stretches Np–Cl |
| 198.6 | 50.4 | A″ (∥ b) | 34.8 | 1.1 | 100 0 0 | Cl 93%; stretches Np–Cl |
| 200.6 | 49.9 | A′ (⊥ b) | 179 | 5.5 | 0 100 0 | Cl 71%, P 22%; stretches Np–Cl |
| 204.0 | 49.0 | A″ (∥ b) | 1.05 | 0.0 | 100 0 0 | Cl 75%, P 16%; stretches Np–Cl |
| 205.6 | 48.6 | A″ (∥ b) | 37.3 | 1.1 | 100 0 0 | Cl 65%, P 26%; stretches Np–Cl |
| 207.9 | 48.1 | A′ (⊥ b) | 58.0 | 1.8 | 0 17 83 | P 66%, Cl 27%; shifts P₃ groups, stretching Np–P |
| 208.7 | 47.9 | A″ (∥ b) | 363 | 11.1 | 100 0 0 | P 70%, Cl 23%; shifts P₃ groups, stretching Np–P |
| 209.5 | 47.7 | A′ (⊥ b) | 172 | 5.3 | 0 3 97 | Cl 65%, P 27%; stretches Np–Cl and Np–P |
| 215.2 | 46.5 | A″ (∥ b) | 2.43 | 0.1 | 100 0 0 | Cl 69%, P 23%; stretches Np–Cl |
| 215.9 | 46.3 | A′ (⊥ b) | 14.7 | 0.5 | 0 100 0 | Cl 85%; stretches Np–Cl |
| 216.8 | 46.1 | A″ (∥ b) | 52.2 | 1.6 | 100 0 0 | P 48%, Cl 47%; stretches Np–P and Np–Cl |
| 217.7 | 45.9 | A′ (⊥ b) | 30.4 | 0.9 | 0 21 79 | P 59%, Cl 34%; stretches Np–P |
| 219.5 | 45.6 | A″ (∥ b) | 0.0901 | 0.0 | 100 0 0 | Cl 77%; stretches Np–Cl |
| 223.3 | 44.8 | A′ (⊥ b) | 8.11 | 0.2 | 0 68 32 | Cl 76%; stretches Np–Cl |
| 232.7 | 43.0 | A″ (∥ b) | 14.3 | 0.4 | 100 0 0 | Cl 55%, P 41%; stretches Np–Cl and Np–P |
| 237.7 | 42.1 | A′ (⊥ b) | 15.9 | 0.5 | 0 78 22 | P 74%, Cl 23%; stretches Np–P |
| 239.9 | 41.7 | A″ (∥ b) | 4.50 | 0.1 | 100 0 0 | P 79%; turns P₃ groups, stretching Np–P |
| 240.0 | 41.7 | A′ (⊥ b) | 31.1 | 1.0 | 0 96 4 | P 82%; stretches Np–P |
| 241.7 | 41.4 | A″ (∥ b) | 0.287 | 0.0 | 100 0 0 | Cl 48%, P 42%; stretches Np–Cl and Np–P |
| 250.5 | 39.9 | A″ (∥ b) | 0.255 | 0.0 | 100 0 0 | Cl 86%; stretches Np–Cl |
| 251.3 | 39.8 | A′ (⊥ b) | 7.14 | 0.2 | 0 61 39 | Cl 93%; stretches Np–Cl |
| 253.9 | 39.4 | A′ (⊥ b) | 14.7 | 0.4 | 0 39 61 | Cl 84%; stretches Np–Cl |
| 258.3 | 38.7 | A″ (∥ b) | 4.97 | 0.2 | 100 0 0 | Cl 82%; stretches Np–Cl |
| 278.6 | 35.9 | A′ (⊥ b) | 10.9 | 0.3 | 0 5 95 | P 86%; stretches Np–P |
| 280.2 | 35.7 | A″ (∥ b) | 9.96 | 0.3 | 100 0 0 | P 86%; stretches Np–P |
| 465.4 | 21.5 | A′ (⊥ b) | 15.3 | 0.5 | 0 92 8 | P 100%; stretches P–P symmetrically |
| 465.5 | 21.5 | A″ (∥ b) | 5.78 | 0.2 | 100 0 0 | P 100%; stretches P–P symmetrically |
| 510.3 | 19.6 | A′ (⊥ b) | 43.3 | 1.3 | 0 99 1 | P 100%; stretches P–P out of phase |
| 510.4 | 19.6 | A″ (∥ b) | 0.0295 | 0.0 | 100 0 0 | P 100%; stretches P–P out of phase |

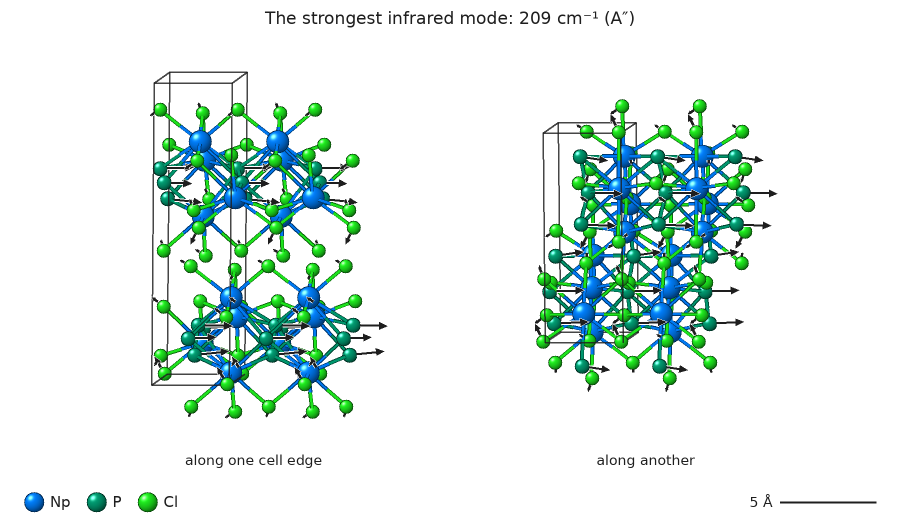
The strongest infrared mode of polymorph S3 of Np4P3Cl7, at 209 cm⁻¹ (A″). Its kinetic energy and motion: P 70%, Cl 23%; shifts P₃ groups, stretching Np–P. The arrows give the atoms' displacements, much enlarged and seen along two edges of the cell. Those under 15% of the largest are left out.

## The spectrum

A line's oscillator tensor is S(αβ) = 4π(e²/4πε₀) p(α) p(β)/V, with e²/4πε₀ = 14.400 eV Å and V = 714.23 Å³, times 521.47² to put it in cm⁻². With ε∞, from the permittivity's run, in the last row:

| cm⁻¹ | S xx | yy | zz | yz | xz | xy |
| --- | --- | --- | --- | --- | --- | --- |
| 19.8 | 4 | 0 | 0 | 0 | 0 | 0 |
| 23.9 | 0 | 0 | 0 | 0 | 0 | 0 |
| 32.4 | 0 | 42 | 632 | -163 | 0 | 0 |
| 35.4 | 14 | 0 | 0 | 0 | 0 | 0 |
| 36.4 | 0 | 0 | 0 | 0 | 0 | 0 |
| 45.3 | 2 | 0 | 0 | 0 | 0 | 0 |
| 46.2 | 0 | 950 | 72 | -261 | 0 | 0 |
| 50.9 | 11 | 0 | 0 | 0 | 0 | 0 |
| 51.6 | 0 | 83 | 34 | -54 | 0 | 0 |
| 55.2 | 0 | 608 | 5 | -54 | 0 | 0 |
| 56.7 | 1 | 0 | 0 | 0 | 0 | 0 |
| 58.1 | 0 | 2276 | 6 | -115 | 0 | 0 |
| 61.4 | 311 | 0 | 0 | 0 | 0 | 0 |
| 61.8 | 0 | 8637 | 70 | 780 | 0 | 0 |
| 63.8 | 265 | 0 | 0 | 0 | 0 | 0 |
| 71.7 | 288 | 0 | 0 | 0 | 0 | 0 |
| 76.6 | 0 | 260 | 158 | 203 | 0 | 0 |
| 80.1 | 0 | 1771 | 1414 | -1582 | 0 | 0 |
| 80.2 | 167 | 0 | 0 | 0 | 0 | 0 |
| 84.9 | 0 | 172 | 986 | -412 | 0 | 0 |
| 88.5 | 458 | 0 | 0 | 0 | 0 | 0 |
| 90.0 | 0 | 2482 | 64 | -397 | 0 | 0 |
| 90.1 | 3779 | 0 | 0 | 0 | 0 | 0 |
| 91.3 | 0 | 4190 | 25 | 322 | 0 | 0 |
| 92.7 | 524 | 0 | 0 | 0 | 0 | 0 |
| 103.4 | 446 | 0 | 0 | 0 | 0 | 0 |
| 105.9 | 0 | 20678 | 1933 | -6323 | 0 | 0 |
| 117.1 | 0 | 2426 | 1155 | -1674 | 0 | 0 |
| 119.3 | 446 | 0 | 0 | 0 | 0 | 0 |
| 130.7 | 948 | 0 | 0 | 0 | 0 | 0 |
| 133.0 | 0 | 10308 | 4248 | 6617 | 0 | 0 |
| 146.8 | 0 | 10374 | 529 | 2342 | 0 | 0 |
| 149.8 | 18 | 0 | 0 | 0 | 0 | 0 |
| 154.6 | 0 | 25 | 81 | 45 | 0 | 0 |
| 154.8 | 2224 | 0 | 0 | 0 | 0 | 0 |
| 155.2 | 20378 | 0 | 0 | 0 | 0 | 0 |
| 159.1 | 0 | 18771 | 4547 | 9238 | 0 | 0 |
| 163.1 | 45584 | 0 | 0 | 0 | 0 | -1 |
| 165.0 | 0 | 2551 | 12648 | -5681 | 0 | 0 |
| 165.3 | 0 | 5389 | 1970 | -3258 | 0 | 0 |
| 168.7 | 42308 | 0 | 0 | 0 | 0 | -1 |
| 170.4 | 0 | 318 | 3042 | 983 | 0 | 0 |
| 173.9 | 3542 | 0 | 0 | 0 | 0 | 0 |
| 175.4 | 16485 | 0 | 0 | 0 | 0 | 0 |
| 177.1 | 0 | 2 | 164 | -18 | 0 | 0 |
| 179.1 | 990 | 0 | 0 | 0 | 0 | 0 |
| 180.6 | 0 | 3426 | 5175 | -4210 | 0 | 0 |
| 183.4 | 0 | 10024 | 68 | 827 | 0 | 0 |
| 185.6 | 5540 | 0 | 0 | 0 | 0 | 0 |
| 191.1 | 0 | 186 | 653 | 348 | 0 | 0 |
| 191.5 | 263 | 0 | 0 | 0 | 0 | 0 |
| 197.2 | 0 | 418 | 8193 | 1851 | 0 | 0 |
| 198.6 | 0 | 70 | 2199 | -393 | 0 | 0 |
| 198.6 | 4921 | 0 | 0 | 0 | 0 | 0 |
| 200.6 | 0 | 25261 | 88 | -1488 | 0 | 1 |
| 204.0 | 149 | 0 | 0 | 0 | 0 | 0 |
| 205.6 | 5266 | 0 | 0 | 0 | 0 | 0 |
| 207.9 | 0 | 1407 | 6790 | 3091 | 0 | 0 |
| 208.7 | 51332 | 0 | 0 | 0 | 0 | -1 |
| 209.5 | 0 | 755 | 23614 | -4222 | 0 | 0 |
| 215.2 | 343 | 0 | 0 | 0 | 0 | 0 |
| 215.9 | 0 | 2077 | 3 | -74 | 0 | 0 |
| 216.8 | 7376 | 0 | 0 | 0 | 0 | 0 |
| 217.7 | 0 | 919 | 3381 | -1762 | 0 | 0 |
| 219.5 | 13 | 0 | 0 | 0 | 0 | 0 |
| 223.3 | 0 | 779 | 368 | 535 | 0 | 0 |
| 232.7 | 2028 | 0 | 0 | 0 | 0 | 0 |
| 237.7 | 0 | 1756 | 486 | 924 | 0 | 0 |
| 239.9 | 636 | 0 | 0 | 0 | 0 | 0 |
| 240.0 | 0 | 4228 | 168 | 842 | 0 | 0 |
| 241.7 | 41 | 0 | 0 | 0 | 0 | 0 |
| 250.5 | 36 | 0 | 0 | 0 | 0 | 0 |
| 251.3 | 0 | 614 | 395 | 492 | 0 | 0 |
| 253.9 | 0 | 800 | 1274 | -1010 | 0 | 0 |
| 258.3 | 703 | 0 | 0 | 0 | 0 | 0 |
| 278.6 | 0 | 84 | 1460 | 349 | 0 | 0 |
| 280.2 | 1408 | 0 | 0 | 0 | 0 | 0 |
| 465.4 | 0 | 1992 | 166 | 575 | 0 | 0 |
| 465.5 | 817 | 0 | 0 | 0 | 0 | 0 |
| 510.3 | 0 | 6081 | 36 | 467 | 0 | 0 |
| 510.4 | 4 | 0 | 0 | 0 | 0 | 0 |
| ε∞ | 8.505 | 5.698 | 4.429 | -0.103 | 0.000 | 0.000 |

Each line is a damped oscillator, which adds S/(ω₀² − ω² − iγω) to ε∞. A harmonic calculation gives no γ, so for drawing and tabulating the curves it is set to 3 cm⁻¹ plus 2% of ω₀, which is a setting and not a result. The peaks' heights rest on that, and their areas don't. With the complex index N = √ε, the reflectivity at normal incidence is |(N − 1)/(N + 1)|² and the absorption coefficient is 4πω Im N, with ω in cm⁻¹. Where a line is strong enough for its longitudinal frequency to lie well above it compared with the damping, the real part of the permittivity along its polarisation is negative over much of the range between the two, so light of that polarisation is strongly reflected there (a reststrahlen band), with a peak reflectivity that depends on the assumed damping. The permittivity has off-diagonal entries, which mix the polarisations, so these curves from its diagonal are approximate.

| cm⁻¹ | ε xx (real, imaginary) | ε yy (real, imaginary) | ε zz (real, imaginary) | Reflectivity along x, y, z (%) | Mean absorption (cm⁻¹) |
| --- | --- | --- | --- | --- | --- |
| 8 | 16.17, 0.02 | 16.07, 0.06 | 8.17, 0.03 | 36.2 36.1 23.2 | 0.475 |
| 16 | 16.26, 0.04 | 16.40, 0.13 | 8.36, 0.07 | 36.3 36.5 23.6 | 2.30 |
| 24 | 16.35, 0.06 | 17.04, 0.24 | 8.92, 0.27 | 36.4 37.2 24.9 | 8.21 |
| 32 | 16.57, 0.10 | 18.15, 0.76 | 8.92, 5.18 | 36.7 38.4 29.2 | 126 |
| 40 | 16.77, 0.13 | 20.36, 1.10 | 6.87, 0.38 | 36.9 40.6 20.1 | 35.2 |
| 48 | 17.20, 0.20 | 19.69, 4.40 | 7.36, 0.40 | 37.4 40.7 21.3 | 119 |
| 56 | 17.93, 0.42 | 28.52, 11.43 | 7.83, 0.24 | 38.2 48.9 22.4 | 268 |
| 64 | 17.24, 1.73 | -4.33, 17.59 | 8.17, 0.34 | 37.6 56.9 23.2 | 970 |
| 72 | 17.94, 1.38 | 9.67, 2.72 | 9.26, 0.57 | 38.3 27.5 25.6 | 208 |
| 80 | 19.47, 1.34 | 13.86, 6.89 | 8.79, 4.57 | 39.8 36.5 28.1 | 602 |
| 88 | 22.60, 6.74 | 19.88, 8.52 | 6.12, 1.50 | 43.8 42.6 18.9 | 714 |
| 96 | 14.66, 2.14 | 12.72, 5.69 | 7.85, 0.59 | 34.6 34.3 22.5 | 468 |
| 104 | 17.20, 1.56 | 26.60, 25.56 | 9.60, 2.60 | 37.5 54.2 27.3 | 1251 |
| 112 | 19.13, 0.83 | -2.04, 7.35 | 7.70, 1.21 | 39.4 44.1 22.5 | 1178 |
| 120 | 20.80, 1.54 | 3.91, 4.16 | 7.58, 1.42 | 41.1 20.9 22.3 | 690 |
| 128 | 23.53, 1.86 | 11.99, 4.77 | 10.13, 1.79 | 43.4 32.7 27.7 | 615 |
| 136 | 26.01, 2.14 | 3.38, 8.29 | 6.02, 3.16 | 45.3 33.4 21.3 | 1426 |
| 144 | 32.74, 3.95 | 12.72, 8.62 | 9.00, 1.40 | 49.5 37.2 25.4 | 1042 |
| 152 | 46.59, 17.13 | 8.04, 7.12 | 11.56, 2.15 | 57.0 31.4 30.3 | 1727 |
| 160 | 42.04, 35.23 | 1.71, 20.83 | 12.93, 8.95 | 60.1 53.0 37.7 | 4564 |
| 168 | 3.93, 55.62 | -3.13, 7.64 | 1.11, 10.27 | 67.7 48.6 40.6 | 6772 |
| 176 | -15.31, 26.82 | 4.55, 4.34 | 4.47, 4.03 | 70.2 22.1 21.0 | 4879 |
| 184 | -4.32, 9.95 | 1.00, 10.88 | 3.94, 3.79 | 53.3 41.9 19.7 | 4513 |
| 192 | 2.83, 5.89 | 4.67, 4.67 | 8.64, 4.26 | 27.0 23.1 27.5 | 2452 |
| 200 | 10.85, 10.79 | 3.41, 18.86 | 5.72, 8.25 | 38.5 50.0 32.6 | 4832 |
| 208 | 4.81, 37.78 | -4.74, 5.43 | 6.24, 19.35 | 61.7 57.4 49.1 | 7995 |
| 216 | -12.75, 12.43 | -1.83, 3.41 | -5.83, 6.58 | 71.1 41.4 60.2 | 7509 |
| 224 | -7.57, 3.57 | -0.67, 1.70 | -3.24, 2.13 | 76.2 30.0 62.3 | 5464 |
| 232 | -3.23, 2.66 | 1.38, 1.35 | -0.80, 0.94 | 57.9 6.5 41.1 | 3357 |
| 240 | -1.51, 1.49 | 0.66, 3.37 | 0.31, 0.81 | 47.6 21.6 9.8 | 3068 |
| 248 | 0.24, 0.79 | 0.74, 1.10 | 1.28, 0.67 | 11.2 6.7 2.3 | 1424 |
| 256 | 1.57, 0.75 | 1.10, 0.78 | 1.16, 0.80 | 3.2 3.0 3.1 | 1073 |
| 264 | 2.26, 0.51 | 1.81, 0.31 | 1.73, 0.31 | 4.6 2.5 2.1 | 442 |
| 272 | 3.15, 0.43 | 2.34, 0.20 | 2.26, 0.34 | 8.0 4.5 4.3 | 342 |
| 280 | 3.56, 0.82 | 2.70, 0.17 | 2.11, 0.67 | 10.1 6.0 4.4 | 582 |
| 288 | 3.78, 0.33 | 2.99, 0.12 | 2.29, 0.20 | 10.4 7.2 4.3 | 222 |
| 296 | 4.29, 0.20 | 3.24, 0.10 | 2.57, 0.11 | 12.2 8.2 5.4 | 135 |
| 304 | 4.68, 0.15 | 3.45, 0.08 | 2.77, 0.08 | 13.5 9.0 6.2 | 103 |
| 312 | 5.00, 0.13 | 3.63, 0.07 | 2.93, 0.06 | 14.6 9.7 6.9 | 84.9 |
| 320 | 5.28, 0.11 | 3.79, 0.06 | 3.05, 0.05 | 15.5 10.3 7.4 | 72.4 |
| 328 | 5.51, 0.09 | 3.92, 0.05 | 3.16, 0.04 | 16.2 10.8 7.9 | 63.1 |
| 336 | 5.72, 0.08 | 4.05, 0.05 | 3.26, 0.04 | 16.8 11.3 8.2 | 55.9 |
| 344 | 5.91, 0.07 | 4.15, 0.04 | 3.34, 0.03 | 17.4 11.7 8.6 | 50.1 |
| 352 | 6.07, 0.07 | 4.25, 0.04 | 3.41, 0.03 | 17.9 12.0 8.9 | 45.4 |
| 360 | 6.22, 0.06 | 4.34, 0.04 | 3.48, 0.03 | 18.3 12.4 9.1 | 41.5 |
| 368 | 6.36, 0.05 | 4.43, 0.03 | 3.53, 0.02 | 18.7 12.6 9.3 | 38.2 |
| 376 | 6.48, 0.05 | 4.50, 0.03 | 3.59, 0.02 | 19.0 12.9 9.5 | 35.5 |
| 384 | 6.59, 0.04 | 4.57, 0.03 | 3.63, 0.02 | 19.3 13.2 9.7 | 33.2 |
| 392 | 6.69, 0.04 | 4.64, 0.03 | 3.68, 0.02 | 19.6 13.4 9.9 | 31.3 |
| 400 | 6.78, 0.04 | 4.70, 0.03 | 3.72, 0.02 | 19.8 13.6 10.0 | 29.9 |
| 408 | 6.87, 0.04 | 4.76, 0.03 | 3.75, 0.02 | 20.0 13.8 10.2 | 28.8 |
| 416 | 6.95, 0.03 | 4.82, 0.03 | 3.79, 0.01 | 20.3 14.0 10.3 | 28.3 |
| 424 | 7.03, 0.03 | 4.88, 0.03 | 3.82, 0.01 | 20.4 14.2 10.4 | 28.6 |
| 432 | 7.10, 0.03 | 4.94, 0.03 | 3.85, 0.01 | 20.6 14.4 10.5 | 30.1 |
| 440 | 7.17, 0.03 | 5.00, 0.04 | 3.88, 0.01 | 20.8 14.6 10.6 | 34.3 |
| 448 | 7.24, 0.04 | 5.08, 0.06 | 3.90, 0.01 | 21.0 14.8 10.7 | 45.9 |
| 456 | 7.32, 0.06 | 5.17, 0.13 | 3.93, 0.02 | 21.2 15.2 10.8 | 86.3 |
| 464 | 7.33, 0.16 | 5.14, 0.36 | 3.94, 0.04 | 21.2 15.1 10.9 | 228 |
| 472 | 7.28, 0.09 | 4.94, 0.20 | 3.94, 0.02 | 21.1 14.4 10.9 | 130 |
| 480 | 7.34, 0.04 | 5.06, 0.10 | 3.97, 0.01 | 21.2 14.8 11.0 | 67.2 |
| 488 | 7.40, 0.03 | 5.18, 0.11 | 3.99, 0.01 | 21.4 15.2 11.1 | 62.9 |
| 496 | 7.45, 0.02 | 5.32, 0.18 | 4.01, 0.01 | 21.5 15.6 11.1 | 94.5 |
| 504 | 7.49, 0.02 | 5.46, 0.49 | 4.02, 0.01 | 21.6 16.2 11.2 | 234 |
| 512 | 7.53, 0.02 | 4.83, 0.86 | 4.03, 0.01 | 21.7 14.5 11.2 | 431 |
| 520 | 7.57, 0.02 | 4.65, 0.30 | 4.05, 0.01 | 21.8 13.5 11.3 | 160 |
| 528 | 7.60, 0.01 | 4.80, 0.12 | 4.06, 0.01 | 21.9 13.9 11.3 | 70.1 |
| 536 | 7.63, 0.01 | 4.90, 0.07 | 4.07, 0.01 | 21.9 14.3 11.4 | 41.7 |
| 544 | 7.66, 0.01 | 4.97, 0.04 | 4.09, 0.01 | 22.0 14.5 11.4 | 29.5 |
| 552 | 7.69, 0.01 | 5.02, 0.03 | 4.10, 0.00 | 22.1 14.7 11.5 | 23.1 |
| 560 | 7.71, 0.01 | 5.06, 0.02 | 4.11, 0.00 | 22.1 14.8 11.5 | 19.3 |
| 568 | 7.74, 0.01 | 5.09, 0.02 | 4.12, 0.00 | 22.2 14.9 11.5 | 16.8 |
| 576 | 7.76, 0.01 | 5.12, 0.02 | 4.13, 0.00 | 22.3 15.0 11.6 | 15.0 |
| 584 | 7.79, 0.01 | 5.15, 0.01 | 4.14, 0.00 | 22.3 15.1 11.6 | 13.6 |
| 592 | 7.81, 0.01 | 5.17, 0.01 | 4.15, 0.00 | 22.4 15.1 11.7 | 12.5 |

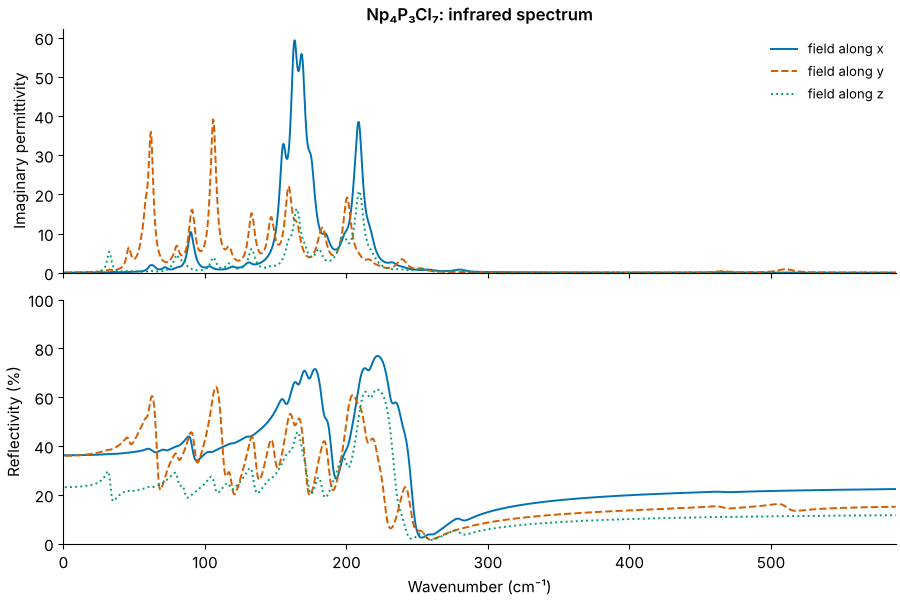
The imaginary permittivity (top) and the reflectivity at normal incidence (bottom) of polymorph S3 of Np4P3Cl7, for light polarised along each Cartesian axis. Each line has an assumed width of 3 cm⁻¹ plus 2% of its frequency.

Without damping, the widest bands of negative permittivity are 217–231 cm⁻¹ along x; 106–113 cm⁻¹ along y; 224–235 cm⁻¹ along z. Any weak mode's break ends a band here, so the whole band can be much wider.

## Error bars

The whole strength is 3266 ± 5 km/mol per formula unit. Worked out again, it changes by 4.8 with the field's response from the other k-mesh.

The error bars are numerical, and rounded up. They leave out the functional's own error, which is usually the larger, and all effects of temperature.

## Limits

Widths are assumed. Overtones, combinations, free carriers and the shifts that a powder's grains cause are left out.
